# Molecular dynamics: survival, melting and thermal motion: RbYbAu3, polymorph S2

The nominal charges in RbYbAu3 are Rb +1, Yb +2 and Au -1.

Classical molecular dynamics in a learned interatomic potential, by velocity Verlet with stochastic rescaling of the velocities and of the cell, which sample the constant-temperature, constant-pressure ensemble. It asks whether the structure survives heat, where it melts, and how its atoms move. The nuclei are classical, which overstates the heat capacity and the expansion of light or stiffly bound atoms near room temperature, and understates their motion. The potential has no explicit electrons. The runs last tens of picoseconds in small boxes, so surviving them shows that nothing happens quickly, and says nothing of slow decomposition.

## The box

Relaxed again in the learned potential, the cell has 10 atoms, with a = 4.705, b = 4.706 and c = 15.686 Å, α = 96.2°, β = 91.9° and γ = 120.0°. Its volume is 29.754 Å³ per atom, 1.7% less than in r²SCAN+rVV10. This is the smallest cell with its shortest edges, and all directions below refer to it.

| Atom | Element | x | y | z |
| --- | --- | --- | --- | --- |
| 1 | Rb | 0.3634 | 0.3037 | 0.1457 |
| 2 | Rb | 0.6366 | 0.6963 | 0.8543 |
| 3 | Yb | 0.5419 | 0.5599 | 0.6083 |
| 4 | Yb | 0.4581 | 0.4401 | 0.3917 |
| 5 | Au | 0.8333 | 0.1668 | 0.5000 |
| 6 | Au | 0.1667 | 0.8332 | 0.5000 |
| 7 | Au | 0.2446 | 0.9449 | 0.7019 |
| 8 | Au | 0.9112 | 0.2784 | 0.7018 |
| 9 | Au | 0.0888 | 0.7216 | 0.2982 |
| 10 | Au | 0.7554 | 0.0551 | 0.2981 |

It was repeated 4×4×2 times, which gives 320 atoms and a box 16.1 Å wide at its narrowest. The time step was 3 fs, set by the lightest atom.

## Heating until it flows

Three independent runs began at 100 K and were heated at 20 K/ps at zero pressure, with the cell free to change size and shape. The first run's table has every element. Each row is a mean over 2 ps. An element's order is the projection of its 20 strongest Bragg amplitudes on those of the crystal at rest, Re Σ F(hkl) F₀(hkl)* / Σ |F₀(hkl)|². Vibration lowers it gently, and melting takes it to 0. Its move is the mean squared shift, in Å², of its atoms' mean positions since two rows before. The order counts as lost from where its mean over the atoms stays under 0.25, which sliding layers or turning groups can bring about too. The box flows from where every element's move stays over 1.5 Å².

| T (K) | Enthalpy (meV/atom) | V (Å³/atom) | Rb order | Yb order | Au order | Mean order | Rb move | Yb move | Au move |
| --- | --- | --- | --- | --- | --- | --- | --- | --- | --- |
| 120 | 0.0 | 29.936 | 0.97 | 0.98 | 0.96 | 0.97 | 0.00 | 0.00 | 0.00 |
| 160 | 10.2 | 29.804 | 0.95 | 0.96 | 0.93 | 0.94 | 0.01 | 0.01 | 0.01 |
| 199 | 20.4 | 30.025 | 0.92 | 0.93 | 0.85 | 0.88 | 0.04 | 0.03 | 0.03 |
| 239 | 31.7 | 29.823 | 0.87 | 0.86 | 0.72 | 0.78 | 0.06 | 0.06 | 0.06 |
| 279 | 42.8 | 29.933 | 0.79 | 0.77 | 0.55 | 0.64 | 0.10 | 0.08 | 0.09 |
| 319 | 54.5 | 30.085 | 0.72 | 0.67 | 0.39 | 0.51 | 0.09 | 0.09 | 0.09 |
| 358 | 66.2 | 30.383 | 0.65 | 0.58 | 0.25 | 0.39 | 0.09 | 0.08 | 0.09 |
| 398 | 75.1 | 30.635 | 0.60 | 0.53 | 0.18 | 0.33 | 0.05 | 0.05 | 0.05 |
| 438 | 86.8 | 30.783 | 0.56 | 0.49 | 0.13 | 0.29 | 0.03 | 0.02 | 0.02 |
| 478 | 94.5 | 30.625 | 0.54 | 0.47 | 0.10 | 0.27 | 0.03 | 0.01 | 0.02 |
| 518 | 110.8 | 30.923 | 0.56 | 0.49 | 0.13 | 0.29 | 0.01 | 0.01 | 0.01 |
| 557 | 115.7 | 30.641 | 0.60 | 0.55 | 0.22 | 0.36 | 0.02 | 0.02 | 0.02 |
| 597 | 126.9 | 30.530 | 0.68 | 0.67 | 0.40 | 0.51 | 0.08 | 0.07 | 0.07 |
| 637 | 135.7 | 30.663 | 0.79 | 0.83 | 0.67 | 0.72 | 0.22 | 0.20 | 0.20 |
| 677 | 143.5 | 30.832 | 0.85 | 0.93 | 0.84 | 0.86 | 0.45 | 0.44 | 0.44 |
| 716 | 158.2 | 30.900 | 0.77 | 0.83 | 0.66 | 0.71 | 0.61 | 0.63 | 0.63 |
| 756 | 172.0 | 30.841 | 0.63 | 0.62 | 0.31 | 0.44 | 0.56 | 0.57 | 0.58 |
| 796 | 182.9 | 30.933 | 0.45 | 0.40 | 0.04 | 0.19 | 0.45 | 0.40 | 0.42 |
| 836 | 194.6 | 31.052 | 0.32 | 0.22 | -0.15 | 0.02 | 0.37 | 0.32 | 0.33 |
| 876 | 210.4 | 31.033 | 0.17 | 0.06 | -0.20 | -0.08 | 0.29 | 0.28 | 0.29 |
| 915 | 217.3 | 31.290 | 0.07 | -0.03 | -0.18 | -0.10 | 0.26 | 0.26 | 0.27 |
| 955 | 234.8 | 31.330 | -0.03 | -0.12 | -0.12 | -0.10 | 0.43 | 0.39 | 0.40 |
| 995 | 242.6 | 31.647 | -0.08 | -0.14 | 0.09 | 0.01 | 0.64 | 0.60 | 0.60 |
| 1035 | 251.8 | 31.559 | -0.07 | -0.11 | 0.31 | 0.15 | 0.53 | 0.51 | 0.53 |
| 1074 | 272.2 | 32.259 | -0.07 | -0.09 | 0.50 | 0.26 | 0.31 | 0.30 | 0.32 |
| 1114 | 274.9 | 32.130 | -0.06 | -0.07 | 0.58 | 0.32 | 0.33 | 0.20 | 0.23 |
| 1154 | 287.7 | 31.837 | -0.06 | -0.04 | 0.47 | 0.27 | 0.47 | 0.44 | 0.45 |
| 1194 | 293.9 | 32.156 | -0.03 | -0.01 | 0.18 | 0.10 | 0.83 | 0.84 | 0.84 |
| 1234 | 324.1 | 32.281 | 0.01 | 0.05 | -0.05 | -0.02 | 0.86 | 0.92 | 0.93 |
| 1273 | 324.0 | 32.219 | 0.02 | 0.08 | -0.13 | -0.06 | 0.77 | 0.72 | 0.77 |
| 1313 | 350.7 | 32.548 | 0.03 | 0.05 | 0.04 | 0.04 | 0.70 | 0.59 | 0.62 |
| 1353 | 347.5 | 32.441 | -0.03 | -0.02 | 0.28 | 0.16 | 0.86 | 0.84 | 0.88 |
| 1393 | 367.1 | 32.741 | -0.04 | -0.05 | 0.45 | 0.25 | 1.13 | 1.06 | 1.11 |
| 1433 | 376.5 | 32.841 | -0.04 | -0.09 | 0.38 | 0.20 | 1.35 | 1.18 | 1.21 |
| 1472 | 407.5 | 33.089 | 0.04 | -0.09 | -0.04 | -0.03 | 1.96 | 1.78 | 1.85 |
| 1512 | 432.1 | 33.004 | 0.03 | -0.08 | 0.02 | 0.00 | 2.53 | 2.49 | 2.63 |
| 1552 | 451.6 | 33.233 | 0.04 | -0.07 | 0.15 | 0.08 | 3.90 | 2.14 | 2.68 |
| 1592 | 484.3 | 33.551 | 0.04 | -0.06 | 0.09 | 0.05 | 7.62 | 1.63 | 3.21 |
| 1631 | 545.8 | 33.152 | 0.03 | -0.03 | 0.02 | 0.01 | 10.56 | 2.18 | 4.78 |

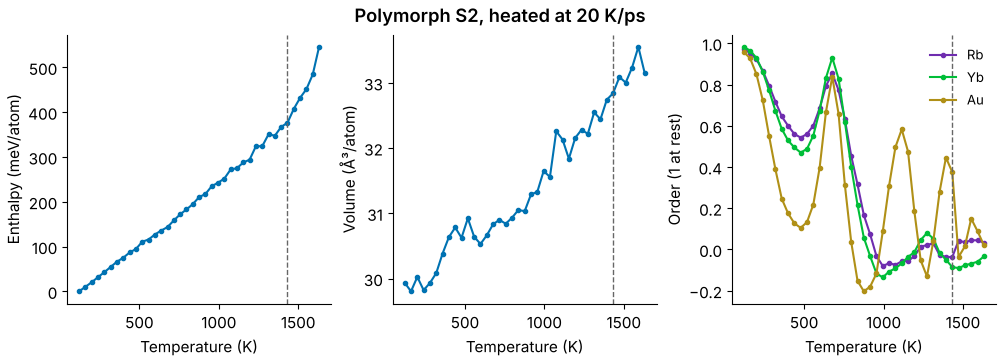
The enthalpy (from the first point), volume and each element's order as polymorph S2 is heated at 20 K/ps in the learned potential. The dashed line, at 1433 K, is where the order's mean over the atoms falls under 0.25 for good.

Heated at 20 K/ps, the crystal lost its order at about 1433 K, and all its atoms flowed from about 1472 K. A perfect crystal with no surface superheats at this rate, so it would melt below where it flowed.

Another run, with the order's mean over the atoms, and the least move among the elements:

| T (K) | Enthalpy (meV/atom) | V (Å³/atom) | Mean order | Move |
| --- | --- | --- | --- | --- |
| 120 | 0.0 | 29.811 | 0.87 | 0.00 |
| 160 | 9.0 | 29.974 | 0.63 | 0.08 |
| 199 | 19.7 | 30.020 | 0.29 | 0.37 |
| 239 | 30.6 | 30.082 | 0.06 | 0.36 |
| 279 | 40.1 | 30.128 | -0.01 | 0.16 |
| 319 | 51.1 | 30.244 | -0.04 | 0.22 |
| 358 | 62.9 | 30.557 | -0.02 | 0.59 |
| 398 | 76.0 | 30.573 | 0.05 | 0.73 |
| 438 | 82.3 | 30.532 | 0.22 | 0.74 |
| 478 | 93.9 | 30.607 | 0.29 | 0.85 |
| 518 | 104.4 | 30.643 | 0.11 | 1.28 |
| 557 | 117.0 | 30.948 | 0.04 | 1.64 |
| 597 | 127.0 | 30.886 | 0.25 | 1.60 |
| 637 | 142.0 | 30.845 | 0.27 | 2.02 |
| 677 | 152.1 | 30.927 | 0.05 | 2.73 |
| 716 | 159.0 | 31.005 | 0.32 | 3.17 |
| 756 | 171.9 | 30.688 | 0.20 | 3.26 |
| 796 | 178.4 | 31.053 | -0.08 | 3.47 |
| 836 | 199.9 | 31.540 | 0.02 | 3.46 |
| 876 | 201.3 | 31.484 | -0.08 | 3.47 |
| 915 | 219.7 | 31.679 | 0.02 | 4.05 |
| 955 | 234.7 | 32.042 | -0.05 | 4.38 |

Another run, with the order's mean over the atoms, and the least move among the elements:

| T (K) | Enthalpy (meV/atom) | V (Å³/atom) | Mean order | Move |
| --- | --- | --- | --- | --- |
| 120 | 0.0 | 30.098 | 0.79 | 0.00 |
| 160 | 9.7 | 30.249 | 0.45 | 0.13 |
| 199 | 20.2 | 30.292 | 0.09 | 0.56 |
| 239 | 30.1 | 30.278 | -0.04 | 0.54 |
| 279 | 42.5 | 30.480 | -0.06 | 0.42 |
| 319 | 52.4 | 30.426 | -0.11 | 0.67 |
| 358 | 61.5 | 30.228 | -0.12 | 1.35 |
| 398 | 70.6 | 30.410 | -0.05 | 1.61 |
| 438 | 83.9 | 30.595 | 0.03 | 1.41 |
| 478 | 93.5 | 30.531 | 0.21 | 1.83 |
| 518 | 106.7 | 30.376 | 0.08 | 2.59 |
| 557 | 111.4 | 30.633 | 0.04 | 2.89 |
| 597 | 129.4 | 30.659 | 0.33 | 3.38 |
| 637 | 130.0 | 30.631 | 0.01 | 3.94 |
| 677 | 145.7 | 31.001 | 0.15 | 4.38 |
| 716 | 166.3 | 30.738 | 0.20 | 4.92 |
| 756 | 165.6 | 30.954 | 0.32 | 5.95 |
| 796 | 176.0 | 31.035 | 0.57 | 6.83 |
| 836 | 189.5 | 31.669 | 0.17 | 7.60 |
| 876 | 201.1 | 31.575 | 0.15 | 8.74 |
| 915 | 207.2 | 31.581 | 0.17 | 9.40 |
| 955 | 220.7 | 31.686 | 0.10 | 9.68 |
| 995 | 234.9 | 31.520 | 0.46 | 10.40 |
| 1035 | 244.5 | 31.321 | 0.12 | 11.34 |
| 1074 | 254.6 | 31.831 | 0.09 | 12.31 |
| 1114 | 270.5 | 31.604 | 0.15 | 12.88 |
| 1154 | 279.0 | 31.877 | 0.16 | 12.77 |
| 1194 | 288.7 | 31.436 | 0.37 | 12.58 |
| 1234 | 292.5 | 31.337 | 0.13 | 13.32 |
| 1273 | 317.6 | 32.161 | 0.08 | 14.01 |
| 1313 | 337.0 | 32.479 | 0.09 | 14.82 |
| 1353 | 348.2 | 32.250 | 0.25 | 16.17 |
| 1393 | 359.5 | 32.426 | 0.04 | 16.02 |
| 1433 | 363.9 | 32.105 | 0.07 | 15.27 |
| 1472 | 379.8 | 32.728 | 0.07 | 15.26 |
| 1512 | 411.1 | 32.809 | 0.23 | 16.53 |
| 1552 | 448.1 | 32.874 | 0.04 | 20.26 |
| 1592 | 473.9 | 32.948 | 0.08 | 26.99 |
| 1631 | 488.6 | 32.528 | 0.10 | 30.16 |
| 1671 | 526.7 | 33.192 | 0.06 | 23.86 |
| 1711 | 576.3 | 33.345 | 0.05 | 23.44 |

Read in the same way, the runs give:

| Run | Order lost (K) | Flows (K) |
| --- | --- | --- |
| 1 | 1433 | 1472 |
| 2 | 756 | 557 |
| 3 | 1393 | 478 |

Over 3 independent heating runs the order was lost at 1194 ± 219 K. That error is the runs' scatter, and leaves out the potential's own. It is the standard error of the mean, or half the step between rows if that is larger.

The crystal lost its order within picoseconds at 1030 K, where it was to be set beside its melt. So there is no melting point, and the heating gives only an upper bound on where this structure survives.

## Runs at fixed temperatures

Independent runs began from the crystal at rest. Each settled for 10 ps and was measured for 20 ps at zero pressure, and then ran for 20 ps in its mean cell with a weak thermostat, so that the vibrations are undisturbed. The temperatures were chosen from the runs above. The enthalpy is measured from the crystal at rest, and errors are from five blocks.

| T set (K) | T found (K) | Enthalpy (meV/atom) | V (Å³/atom) | a (Å) | b (Å) | c (Å) | α (°) | β (°) | γ (°) |
| --- | --- | --- | --- | --- | --- | --- | --- | --- | --- |
| 300 | 301 | 79.2 ± 0.4 | 30.475 ± 0.058 | 4.720 ± 0.003 | 4.718 ± 0.004 | 16.070 ± 0.043 | 97.85 ± 0.18 | 91.18 ± 0.25 | 120.16 ± 0.11 |
| 500 | 509 | 135.1 ± 0.8 | 30.818 ± 0.069 | 4.736 ± 0.005 | 4.730 ± 0.006 | 16.152 ± 0.029 | 98.10 ± 0.32 | 89.65 ± 0.55 | 120.33 ± 0.10 |
| 725 | 727 | 196.4 ± 1.3 | 31.165 ± 0.044 | 4.749 ± 0.007 | 4.732 ± 0.002 | 16.284 ± 0.035 | 96.28 ± 0.22 | 92.99 ± 0.19 | 120.27 ± 0.16 |
| 950 | 962 | 260.7 ± 2.4 | 31.477 ± 0.068 | 4.749 ± 0.006 | 4.734 ± 0.005 | 16.470 ± 0.040 | 97.44 ± 0.36 | 93.27 ± 0.42 | 119.97 ± 0.22 |
| 1150 | 1159 | 325.9 ± 2.9 | 31.986 ± 0.100 | 4.743 ± 0.009 | 4.772 ± 0.006 | 16.605 ± 0.016 | 95.49 ± 0.24 | 94.47 ± 0.38 | 120.17 ± 0.17 |

A run that is still changing shows a drift. These are successive tenths of each measured stretch, as the enthalpy in meV per atom and V in Å³ per atom.

| Tenth | 300 K | 500 K | 725 K | 950 K | 1150 K |
| --- | --- | --- | --- | --- | --- |
| 1 | 77.3, 30.468 | 136.2, 31.011 | 194.2, 31.244 | 262.9, 31.202 | 323.8, 32.085 |
| 2 | 79.4, 30.483 | 135.8, 30.977 | 196.1, 31.370 | 264.7, 31.312 | 324.2, 31.675 |
| 3 | 81.1, 30.846 | 133.0, 30.902 | 193.1, 31.308 | 263.5, 31.227 | 320.6, 31.698 |
| 4 | 79.8, 30.520 | 133.1, 30.793 | 196.0, 31.076 | 269.2, 31.614 | 328.7, 31.594 |
| 5 | 77.2, 30.483 | 134.2, 30.749 | 205.4, 31.259 | 266.4, 31.598 | 326.1, 32.049 |
| 6 | 80.4, 30.462 | 133.8, 30.988 | 198.1, 31.095 | 259.2, 31.532 | 322.2, 32.086 |
| 7 | 78.4, 30.416 | 132.6, 30.692 | 196.4, 31.038 | 255.9, 31.527 | 314.6, 32.036 |
| 8 | 79.8, 30.418 | 136.8, 30.446 | 195.5, 31.084 | 260.5, 31.437 | 325.0, 32.353 |
| 9 | 80.2, 30.283 | 139.0, 30.848 | 194.9, 31.106 | 248.4, 31.944 | 339.9, 32.218 |
| 10 | 78.8, 30.373 | 136.4, 30.774 | 194.5, 31.065 | 256.7, 31.381 | 334.2, 32.068 |

## Whether it survives

The last frame of each run was relaxed at 0 K, cell and all. A crystal that only vibrated returns to its starting energy, one that gathered defects ends above it, and an end below it is a lower structure or distortion that this box can hold. The framework counts as standing if the order's mean over the atoms is over 0.2 and some element's is over 0.3.

| T (K) | Rb order | Yb order | Au order | Mean order | Relaxed energy (meV/atom) | Relaxed V (Å³/atom) | Atoms off their sites |
| --- | --- | --- | --- | --- | --- | --- | --- |
| 300 | -0.02 | -0.16 | -0.03 | -0.06 | 0.1 | 29.813 | 64 Rb, 64 Yb, 192 Au |
| 500 | 0.01 | -0.10 | 0.15 | 0.07 | 0.1 | 29.812 | 64 Rb, 64 Yb, 192 Au |
| 725 | 0.70 | 0.77 | 0.57 | 0.64 | 0.1 | 29.876 | 0 |
| 950 | 0.45 | 0.48 | 0.25 | 0.34 | 0.1 | 29.755 | 32 Rb, 64 Yb, 128 Au |
| 1150 | 0.06 | 0.00 | -0.09 | -0.04 | 0.2 | 29.901 | 64 Rb, 64 Yb, 192 Au |

The framework stood for 50 ps at 725 and 950 K. It lost most or all of its order at 300, 500 and 1150 K, whether by melting, by groups that turn or slide, or by a change of structure. Relaxed at 0 K, the last frame from 725 K returned to the starting structure. That from 1150 K ended level with the starting structure, with 320 atoms more than 0.7 Å from any starting site of their element, and 300, 500 and 950 K gave such a state too. At 725 and 950 K a fifth or more of every element ended over 2 Å from its start, as when a layer or chain slides or a part of the box changes its form. No element's own diffusion was resolved while the framework stood.

Lost order needn't be melting: an element whose atoms stay, or that keeps a reflection well above chance (2/√atoms), is still ordered, as when groups turn or layers or chains slide. Its size is the Bragg amplitude per atom, at most 1, over three frames from the last fifth of the run, and only reflections over chance or 0.5 at rest are searched.

| T (K) | element | atoms | beyond 2 Å | beyond 6 Å | its strongest reflection | at rest | at the end | chance can give |
| --- | --- | --- | --- | --- | --- | --- | --- | --- |
| 300 | Rb | 64 | 64 | 0 | 0 0 3 | 0.92 | 0.91 | 0.25 |
| 300 | Yb | 64 | 64 | 0 | 0 0 5 | 0.97 | 0.95 | 0.25 |
| 300 | Au | 192 | 192 | 0 | 0 0 5 | 1.00 | 0.95 | 0.14 |
| 500 | Rb | 64 | 64 | 64 | 0 0 3 | 0.92 | 0.90 | 0.25 |
| 500 | Yb | 64 | 64 | 64 | 0 0 5 | 0.97 | 0.92 | 0.25 |
| 500 | Au | 192 | 192 | 192 | 0 0 5 | 1.00 | 0.89 | 0.14 |
| 1150 | Rb | 64 | 64 | 10 | 0 0 3 | 0.92 | 0.81 | 0.25 |
| 1150 | Yb | 64 | 64 | 8 | 0 0 4 | 0.91 | 0.88 | 0.25 |
| 1150 | Au | 192 | 192 | 14 | 0 0 5 | 1.00 | 0.77 | 0.14 |

## Thermal motion

The atoms' paths were followed over the last 40 ps of each run.

The mean squared displacement of Rb, in Å²:

| Time (ps) | 300 K | 500 K | 725 K | 950 K | 1150 K |
| --- | --- | --- | --- | --- | --- |
| 0.05 | 0.025 | 0.048 | 0.059 | 0.082 | 0.108 |
| 0.10 | 0.088 | 0.162 | 0.207 | 0.287 | 0.374 |
| 0.15 | 0.164 | 0.297 | 0.391 | 0.543 | 0.703 |
| 0.26 | 0.274 | 0.493 | 0.675 | 0.957 | 1.240 |
| 0.46 | 0.216 | 0.407 | 0.582 | 0.947 | 1.309 |
| 0.77 | 0.255 | 0.456 | 0.601 | 1.014 | 1.268 |
| 1.33 | 0.207 | 0.457 | 0.566 | 1.340 | 1.311 |
| 2.29 | 0.340 | 0.774 | 0.790 | 2.475 | 1.390 |
| 3.98 | 0.571 | 1.517 | 1.267 | 5.849 | 1.865 |
| 6.02 | 1.000 | 2.893 | 2.111 | 12.308 | 2.690 |
| 8.01 | 1.489 | 4.740 | 3.227 | 21.373 | 3.636 |
| 10.00 | 2.058 | 7.054 | 4.393 | 32.427 | 4.721 |
| 11.98 | 2.659 | 9.724 | 5.861 | 46.098 | 6.119 |
| 13.97 | 3.251 | 12.796 | 7.237 | 61.996 | 7.527 |
| 16.01 | 3.786 | 16.028 | 9.463 | 81.228 | 9.092 |

The mean squared displacement of Yb, in Å²:

| Time (ps) | 300 K | 500 K | 725 K | 950 K | 1150 K |
| --- | --- | --- | --- | --- | --- |
| 0.05 | 0.014 | 0.030 | 0.033 | 0.046 | 0.065 |
| 0.10 | 0.045 | 0.090 | 0.104 | 0.146 | 0.206 |
| 0.15 | 0.073 | 0.145 | 0.175 | 0.246 | 0.345 |
| 0.26 | 0.089 | 0.180 | 0.229 | 0.337 | 0.486 |
| 0.46 | 0.104 | 0.199 | 0.251 | 0.410 | 0.572 |
| 0.77 | 0.117 | 0.232 | 0.292 | 0.584 | 0.667 |
| 1.33 | 0.117 | 0.288 | 0.303 | 0.900 | 0.688 |
| 2.29 | 0.218 | 0.557 | 0.489 | 2.034 | 0.815 |
| 3.98 | 0.459 | 1.294 | 0.959 | 5.392 | 1.259 |
| 6.02 | 0.876 | 2.687 | 1.833 | 11.881 | 2.076 |
| 8.01 | 1.372 | 4.511 | 2.893 | 20.672 | 3.046 |
| 10.00 | 1.943 | 6.835 | 4.175 | 32.129 | 4.258 |
| 11.98 | 2.541 | 9.588 | 5.576 | 45.627 | 5.473 |
| 13.97 | 3.131 | 12.574 | 7.093 | 61.940 | 6.900 |
| 16.01 | 3.711 | 15.947 | 8.992 | 80.790 | 8.446 |

The mean squared displacement of Au, in Å²:

| Time (ps) | 300 K | 500 K | 725 K | 950 K | 1150 K |
| --- | --- | --- | --- | --- | --- |
| 0.05 | 0.013 | 0.027 | 0.030 | 0.042 | 0.060 |
| 0.10 | 0.041 | 0.082 | 0.095 | 0.135 | 0.190 |
| 0.15 | 0.069 | 0.136 | 0.166 | 0.236 | 0.330 |
| 0.26 | 0.112 | 0.214 | 0.277 | 0.397 | 0.551 |
| 0.46 | 0.158 | 0.293 | 0.397 | 0.605 | 0.821 |
| 0.77 | 0.136 | 0.263 | 0.351 | 0.687 | 0.840 |
| 1.33 | 0.142 | 0.332 | 0.377 | 1.012 | 0.852 |
| 2.29 | 0.240 | 0.598 | 0.561 | 2.142 | 0.981 |
| 3.98 | 0.483 | 1.339 | 1.030 | 5.489 | 1.415 |
| 6.02 | 0.908 | 2.725 | 1.907 | 11.981 | 2.239 |
| 8.01 | 1.401 | 4.557 | 2.986 | 20.767 | 3.219 |
| 10.00 | 1.970 | 6.875 | 4.258 | 32.079 | 4.395 |
| 11.98 | 2.568 | 9.614 | 5.649 | 45.751 | 5.682 |
| 13.97 | 3.159 | 12.675 | 7.119 | 61.984 | 7.032 |
| 16.01 | 3.745 | 15.966 | 9.037 | 80.978 | 8.669 |

U is the variance of an atom's position along one direction, for the atoms that kept to one site, with their mean position over each picosecond within 1 Å of it, and B = 8π²U is the thermal factor that diffraction would measure. Their errors are from the scatter among copies of one site, and from how far the run was off its temperature, and are doubled, since the copies don't move independently. The counts and the furthest move compare an atom's mean position in the last picosecond with that in the first, so they leave out vibration and fast turning. D is a sixth of the slope of the mean squared displacement, between a tenth and four tenths of the run. It is resolved if it's over three times its error, from resampling the atoms, and ten atoms went beyond 2 Å, or if it's over twice its error and five went beyond 6 Å. The element then diffuses if two went beyond 6 Å, and otherwise D is an upper limit. Short of that, it changes place if any atom went beyond 2 Å, and strays if over a quarter of its atoms didn't keep to one site. Otherwise it vibrates, off its site if half its atoms ended over 0.5 Å from any. The box counts as shifted if a fifth of every element went beyond 2 Å, or lay off its sites once relaxed (half, if that changed the energy by over 1.5 meV per atom). U and B are then upper limits, and only an element that went half as far again as any other gets a D. A run that lost its order gets no D, which would not be this crystal's.

| T (K) | Element | Atoms | Kept one site | Median from a site (Å) | U (Å²) | B (Å²) | Over 2 Å | Over 6 Å | Furthest (Å) | D (cm²/s) | Verdict |
| --- | --- | --- | --- | --- | --- | --- | --- | --- | --- | --- | --- |
| 300 | Rb | 64 | 0 | 1.93 | none | none | 64 | 0 | 3.2 | not given | order lost |
| 300 | Yb | 64 | 0 | 1.94 | none | none | 64 | 0 | 3.2 | not given | order lost |
| 300 | Au | 192 | 0 | 1.46 | none | none | 192 | 0 | 3.2 | not given | order lost |
| 500 | Rb | 64 | 0 | 1.84 | none | none | 64 | 64 | 8.8 | not given | order lost |
| 500 | Yb | 64 | 0 | 1.81 | none | none | 64 | 64 | 8.8 | not given | order lost |
| 500 | Au | 192 | 0 | 1.53 | none | none | 192 | 192 | 8.8 | not given | order lost |
| 725 | Rb | 64 | 0 | 0.25 | none | none | 64 | 0 | 5.3 | not given | box shifted |
| 725 | Yb | 64 | 0 | 0.18 | none | none | 64 | 0 | 5.3 | not given | box shifted |
| 725 | Au | 192 | 0 | 0.20 | none | none | 192 | 0 | 5.3 | not given | box shifted |
| 950 | Rb | 64 | 0 | 0.55 | none | none | 64 | 64 | 22.6 | not given | box shifted |
| 950 | Yb | 64 | 0 | 0.41 | none | none | 64 | 64 | 22.3 | not given | box shifted |
| 950 | Au | 192 | 0 | 0.45 | none | none | 192 | 192 | 22.4 | not given | box shifted |
| 1150 | Rb | 64 | 0 | 1.52 | none | none | 64 | 10 | 6.3 | not given | order lost |
| 1150 | Yb | 64 | 0 | 1.41 | none | none | 64 | 8 | 6.3 | not given | order lost |
| 1150 | Au | 192 | 0 | 1.37 | none | none | 192 | 14 | 6.3 | not given | order lost |

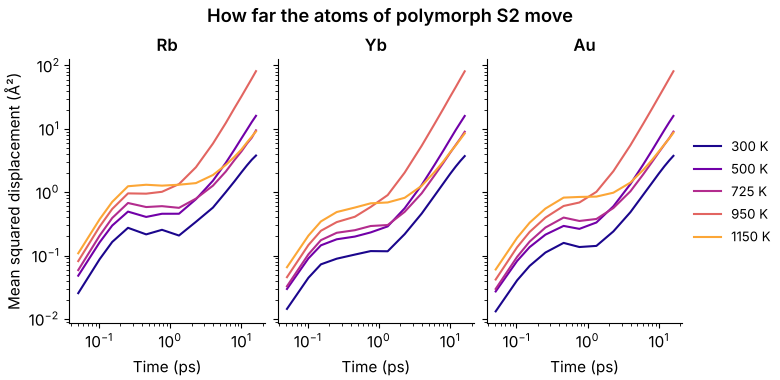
Each element's mean squared displacement against time in polymorph S2, with no defects put in. A level line is bounded motion, such as vibration or a group's turning, and one that keeps rising is hopping, diffusion or the sliding of layers or chains, or, in a run that lost its order, flow.

## Radial distributions

g(r) is the density of one element's atoms at a distance r from another's, over their mean density. It was gathered in the mean cell in steps of 0.05 Å, and is printed in steps of 0.1 Å from the first that isn't empty.

At 300 K:

| r (Å) | Rb–Rb | Rb–Yb | Rb–Au | Yb–Yb | Yb–Au | Au–Au |
| --- | --- | --- | --- | --- | --- | --- |
| 2.55 | 0 | 0 | 0 | 0 | 0 | 0.47 |
| 2.65 | 0 | 0 | 0 | 0 | 0 | 5.48 |
| 2.75 | 0 | 0 | 0 | 0 | 0.05 | 7.69 |
| 2.85 | 0 | 0 | 0 | 0 | 0.89 | 2.70 |
| 2.95 | 0 | 0 | 0 | 0 | 5.28 | 1.04 |
| 3.05 | 0 | 0 | 0 | 0 | 11.74 | 1.03 |
| 3.15 | 0 | 0 | 0.05 | 0.19 | 13.77 | 0.99 |
| 3.25 | 0 | 0 | 0.37 | 1.06 | 10.10 | 0.84 |
| 3.35 | 0 | 0 | 1.36 | 3.26 | 4.69 | 0.60 |
| 3.45 | 0 | 0.01 | 2.96 | 3.32 | 1.66 | 0.39 |
| 3.55 | 0 | 0.14 | 4.14 | 1.95 | 0.44 | 0.20 |
| 3.65 | 0 | 0.60 | 3.99 | 0.50 | 0.08 | 0.13 |
| 3.75 | 0 | 1.59 | 2.89 | 0.04 | 0.01 | 0.16 |
| 3.85 | 0.01 | 2.38 | 1.59 | 0.02 | 0 | 0.36 |
| 3.95 | 0.02 | 1.82 | 0.71 | 0.01 | 0 | 0.89 |
| 4.05 | 0.18 | 1.02 | 0.30 | 0 | 0 | 1.59 |
| 4.15 | 0.38 | 0.36 | 0.09 | 0.02 | 0 | 1.97 |
| 4.25 | 0.87 | 0.10 | 0.03 | 0.16 | 0 | 1.86 |
| 4.35 | 1.97 | 0.03 | 0.01 | 0.64 | 0 | 1.36 |
| 4.45 | 3.17 | 0.01 | 0 | 2.41 | 0 | 1.06 |
| 4.55 | 4.70 | 0 | 0 | 4.90 | 0 | 1.75 |
| 4.65 | 5.77 | 0 | 0 | 7.51 | 0 | 3.06 |
| 4.75 | 5.71 | 0 | 0 | 7.95 | 0 | 3.44 |
| 4.85 | 5.05 | 0 | 0 | 5.55 | 0 | 1.99 |
| 4.95 | 3.95 | 0 | 0 | 2.63 | 0 | 0.58 |
| 5.05 | 2.91 | 0 | 0 | 0.80 | 0.01 | 0.11 |
| 5.15 | 1.87 | 0 | 0 | 0.19 | 0.08 | 0.13 |
| 5.25 | 1.25 | 0 | 0 | 0.02 | 0.33 | 0.50 |
| 5.35 | 0.93 | 0 | 0.01 | 0.02 | 1.02 | 1.21 |
| 5.45 | 0.88 | 0 | 0.06 | 0.25 | 2.51 | 2.03 |
| 5.55 | 0.81 | 0.02 | 0.19 | 1.16 | 4.62 | 2.63 |
| 5.65 | 0.82 | 0.15 | 0.47 | 3.09 | 5.65 | 2.76 |
| 5.75 | 0.92 | 0.60 | 0.95 | 5.04 | 4.69 | 2.35 |
| 5.85 | 0.77 | 1.67 | 1.50 | 5.55 | 2.56 | 1.48 |
| 5.95 | 0.66 | 3.21 | 1.95 | 3.78 | 0.97 | 0.79 |

At 500 K:

| r (Å) | Rb–Rb | Rb–Yb | Rb–Au | Yb–Yb | Yb–Au | Au–Au |
| --- | --- | --- | --- | --- | --- | --- |
| 2.45 | 0 | 0 | 0 | 0 | 0 | 0.04 |
| 2.55 | 0 | 0 | 0 | 0 | 0 | 1.12 |
| 2.65 | 0 | 0 | 0 | 0 | 0.01 | 4.82 |
| 2.75 | 0 | 0 | 0 | 0 | 0.36 | 6.29 |
| 2.85 | 0 | 0 | 0 | 0 | 2.21 | 3.58 |
| 2.95 | 0 | 0 | 0.01 | 0 | 6.11 | 1.62 |
| 3.05 | 0 | 0 | 0.07 | 0.02 | 10.10 | 1.00 |
| 3.15 | 0 | 0 | 0.28 | 0.25 | 10.76 | 0.80 |
| 3.25 | 0 | 0 | 0.84 | 0.89 | 8.87 | 0.69 |
| 3.35 | 0 | 0.01 | 1.71 | 2.21 | 5.50 | 0.54 |
| 3.45 | 0 | 0.03 | 2.55 | 2.82 | 2.91 | 0.41 |
| 3.55 | 0 | 0.23 | 3.08 | 2.13 | 1.29 | 0.36 |
| 3.65 | 0.01 | 0.66 | 3.09 | 1.30 | 0.48 | 0.31 |
| 3.75 | 0.03 | 1.17 | 2.54 | 0.42 | 0.15 | 0.36 |
| 3.85 | 0.15 | 1.73 | 1.83 | 0.10 | 0.06 | 0.58 |
| 3.95 | 0.30 | 1.59 | 1.15 | 0.05 | 0.01 | 0.89 |
| 4.05 | 0.54 | 1.27 | 0.70 | 0.05 | 0 | 1.25 |
| 4.15 | 0.94 | 0.70 | 0.33 | 0.24 | 0 | 1.45 |
| 4.25 | 1.62 | 0.35 | 0.17 | 0.56 | 0 | 1.54 |
| 4.35 | 2.47 | 0.16 | 0.08 | 1.33 | 0 | 1.45 |
| 4.45 | 3.32 | 0.04 | 0.03 | 2.87 | 0 | 1.60 |
| 4.55 | 3.94 | 0.02 | 0.02 | 4.52 | 0 | 2.00 |
| 4.65 | 4.58 | 0.01 | 0.01 | 5.98 | 0 | 2.62 |
| 4.75 | 4.46 | 0 | 0 | 6.22 | 0 | 2.79 |
| 4.85 | 4.37 | 0 | 0 | 5.09 | 0 | 2.07 |
| 4.95 | 3.76 | 0 | 0 | 3.36 | 0.02 | 1.12 |
| 5.05 | 3.00 | 0 | 0 | 1.69 | 0.07 | 0.49 |
| 5.15 | 2.41 | 0 | 0.01 | 0.75 | 0.21 | 0.39 |
| 5.25 | 1.65 | 0 | 0.03 | 0.30 | 0.57 | 0.68 |
| 5.35 | 1.34 | 0.01 | 0.08 | 0.23 | 1.26 | 1.24 |
| 5.45 | 1.09 | 0.04 | 0.16 | 0.55 | 2.43 | 1.84 |
| 5.55 | 0.92 | 0.17 | 0.35 | 1.48 | 3.71 | 2.22 |
| 5.65 | 0.83 | 0.43 | 0.58 | 2.74 | 4.39 | 2.23 |
| 5.75 | 0.59 | 0.94 | 0.92 | 3.79 | 4.02 | 1.99 |
| 5.85 | 0.62 | 1.72 | 1.22 | 4.18 | 2.97 | 1.60 |
| 5.95 | 0.58 | 2.60 | 1.51 | 3.63 | 1.76 | 1.20 |

At 725 K:

| r (Å) | Rb–Rb | Rb–Yb | Rb–Au | Yb–Yb | Yb–Au | Au–Au |
| --- | --- | --- | --- | --- | --- | --- |
| 2.45 | 0 | 0 | 0 | 0 | 0 | 0.11 |
| 2.55 | 0 | 0 | 0 | 0 | 0 | 1.44 |
| 2.65 | 0 | 0 | 0 | 0 | 0.13 | 4.65 |
| 2.75 | 0 | 0 | 0 | 0 | 0.73 | 5.34 |
| 2.85 | 0 | 0 | 0.01 | 0 | 2.91 | 3.65 |
| 2.95 | 0 | 0 | 0.02 | 0 | 6.25 | 2.06 |
| 3.05 | 0 | 0 | 0.17 | 0.05 | 8.90 | 1.09 |
| 3.15 | 0 | 0 | 0.47 | 0.27 | 9.17 | 0.77 |
| 3.25 | 0 | 0 | 1.10 | 0.82 | 8.00 | 0.63 |
| 3.35 | 0 | 0.03 | 1.76 | 1.51 | 5.62 | 0.51 |
| 3.45 | 0.01 | 0.09 | 2.27 | 2.15 | 3.47 | 0.43 |
| 3.55 | 0.03 | 0.30 | 2.57 | 2.38 | 1.96 | 0.41 |
| 3.65 | 0.05 | 0.50 | 2.54 | 1.62 | 1.01 | 0.43 |
| 3.75 | 0.15 | 1.01 | 2.24 | 0.84 | 0.42 | 0.51 |
| 3.85 | 0.34 | 1.21 | 1.81 | 0.35 | 0.19 | 0.64 |
| 3.95 | 0.64 | 1.33 | 1.27 | 0.16 | 0.08 | 0.87 |
| 4.05 | 0.82 | 1.15 | 0.86 | 0.24 | 0.03 | 1.07 |
| 4.15 | 1.44 | 0.94 | 0.56 | 0.55 | 0.01 | 1.22 |
| 4.25 | 1.93 | 0.59 | 0.36 | 0.98 | 0.01 | 1.39 |
| 4.35 | 2.49 | 0.32 | 0.22 | 2.03 | 0 | 1.52 |
| 4.45 | 3.10 | 0.21 | 0.11 | 3.00 | 0 | 1.76 |
| 4.55 | 3.61 | 0.09 | 0.07 | 3.95 | 0 | 2.08 |
| 4.65 | 3.53 | 0.03 | 0.03 | 4.76 | 0 | 2.34 |
| 4.75 | 3.74 | 0.03 | 0.02 | 5.04 | 0.01 | 2.39 |
| 4.85 | 3.77 | 0.01 | 0.01 | 4.66 | 0.02 | 2.00 |
| 4.95 | 3.41 | 0 | 0.01 | 3.44 | 0.06 | 1.43 |
| 5.05 | 3.04 | 0 | 0.02 | 2.31 | 0.15 | 0.90 |
| 5.15 | 2.60 | 0 | 0.03 | 1.24 | 0.34 | 0.73 |
| 5.25 | 2.15 | 0.01 | 0.07 | 0.73 | 0.73 | 0.87 |
| 5.35 | 1.95 | 0.04 | 0.13 | 0.49 | 1.38 | 1.19 |
| 5.45 | 1.57 | 0.11 | 0.25 | 0.81 | 2.24 | 1.60 |
| 5.55 | 1.17 | 0.24 | 0.38 | 1.42 | 3.11 | 1.88 |
| 5.65 | 1.06 | 0.55 | 0.60 | 2.49 | 3.59 | 1.93 |
| 5.75 | 0.95 | 1.03 | 0.85 | 3.22 | 3.53 | 1.85 |
| 5.85 | 0.72 | 1.62 | 1.08 | 3.52 | 2.89 | 1.61 |
| 5.95 | 0.73 | 2.26 | 1.27 | 3.36 | 2.08 | 1.35 |

At 950 K:

| r (Å) | Rb–Rb | Rb–Yb | Rb–Au | Yb–Yb | Yb–Au | Au–Au |
| --- | --- | --- | --- | --- | --- | --- |
| 2.45 | 0 | 0 | 0 | 0 | 0 | 0.24 |
| 2.55 | 0 | 0 | 0 | 0 | 0.02 | 1.78 |
| 2.65 | 0 | 0 | 0 | 0 | 0.31 | 4.11 |
| 2.75 | 0 | 0 | 0 | 0 | 1.26 | 4.74 |
| 2.85 | 0 | 0 | 0.01 | 0.01 | 3.58 | 3.67 |
| 2.95 | 0 | 0 | 0.11 | 0.01 | 6.24 | 2.20 |
| 3.05 | 0 | 0 | 0.30 | 0.04 | 8.02 | 1.34 |
| 3.15 | 0 | 0 | 0.68 | 0.23 | 8.16 | 0.89 |
| 3.25 | 0.01 | 0.02 | 1.19 | 0.69 | 6.97 | 0.65 |
| 3.35 | 0.01 | 0.06 | 1.71 | 1.31 | 5.32 | 0.49 |
| 3.45 | 0.07 | 0.13 | 2.17 | 1.68 | 3.61 | 0.48 |
| 3.55 | 0.10 | 0.27 | 2.22 | 1.87 | 2.26 | 0.47 |
| 3.65 | 0.21 | 0.49 | 2.13 | 1.78 | 1.49 | 0.52 |
| 3.75 | 0.33 | 0.76 | 1.88 | 1.07 | 0.83 | 0.55 |
| 3.85 | 0.45 | 0.97 | 1.57 | 0.80 | 0.45 | 0.66 |
| 3.95 | 0.84 | 1.18 | 1.36 | 0.49 | 0.23 | 0.81 |
| 4.05 | 1.18 | 1.04 | 0.94 | 0.66 | 0.11 | 0.96 |
| 4.15 | 1.60 | 0.94 | 0.73 | 1.04 | 0.06 | 1.18 |
| 4.25 | 2.01 | 0.65 | 0.47 | 1.38 | 0.03 | 1.34 |
| 4.35 | 2.58 | 0.54 | 0.32 | 2.13 | 0.01 | 1.48 |
| 4.45 | 2.71 | 0.31 | 0.21 | 2.98 | 0.01 | 1.77 |
| 4.55 | 3.05 | 0.14 | 0.14 | 3.68 | 0.01 | 1.95 |
| 4.65 | 3.40 | 0.11 | 0.10 | 4.03 | 0.02 | 2.20 |
| 4.75 | 3.57 | 0.05 | 0.07 | 4.23 | 0.03 | 2.19 |
| 4.85 | 3.45 | 0.04 | 0.04 | 3.83 | 0.06 | 1.95 |
| 4.95 | 3.31 | 0.01 | 0.04 | 3.31 | 0.10 | 1.60 |
| 5.05 | 2.92 | 0.02 | 0.05 | 2.47 | 0.26 | 1.22 |
| 5.15 | 2.78 | 0.01 | 0.09 | 1.66 | 0.48 | 1.04 |
| 5.25 | 2.17 | 0.03 | 0.12 | 1.17 | 0.88 | 1.05 |
| 5.35 | 1.98 | 0.10 | 0.17 | 1.02 | 1.44 | 1.25 |
| 5.45 | 1.61 | 0.21 | 0.29 | 1.09 | 2.06 | 1.45 |
| 5.55 | 1.43 | 0.40 | 0.42 | 1.62 | 2.65 | 1.67 |
| 5.65 | 1.15 | 0.68 | 0.60 | 2.26 | 2.97 | 1.70 |
| 5.75 | 0.90 | 1.10 | 0.77 | 2.75 | 3.03 | 1.67 |
| 5.85 | 0.80 | 1.44 | 0.93 | 2.90 | 2.66 | 1.56 |
| 5.95 | 0.74 | 1.91 | 1.12 | 3.05 | 2.18 | 1.37 |

At 1150 K:

| r (Å) | Rb–Rb | Rb–Yb | Rb–Au | Yb–Yb | Yb–Au | Au–Au |
| --- | --- | --- | --- | --- | --- | --- |
| 2.35 | 0 | 0 | 0 | 0 | 0 | 0.02 |
| 2.45 | 0 | 0 | 0 | 0 | 0 | 0.42 |
| 2.55 | 0 | 0 | 0 | 0 | 0.09 | 1.95 |
| 2.65 | 0 | 0 | 0 | 0 | 0.57 | 3.77 |
| 2.75 | 0 | 0 | 0.01 | 0 | 1.91 | 4.24 |
| 2.85 | 0 | 0 | 0.09 | 0 | 4.05 | 3.42 |
| 2.95 | 0 | 0 | 0.19 | 0.04 | 6.24 | 2.29 |
| 3.05 | 0 | 0 | 0.48 | 0.06 | 7.12 | 1.51 |
| 3.15 | 0.03 | 0.02 | 0.91 | 0.20 | 7.00 | 1.01 |
| 3.25 | 0.05 | 0.01 | 1.22 | 0.55 | 5.98 | 0.75 |
| 3.35 | 0.08 | 0.08 | 1.57 | 1.01 | 5.04 | 0.59 |
| 3.45 | 0.16 | 0.16 | 1.92 | 1.29 | 3.55 | 0.55 |
| 3.55 | 0.32 | 0.29 | 1.88 | 1.78 | 2.67 | 0.52 |
| 3.65 | 0.46 | 0.40 | 1.83 | 1.73 | 1.83 | 0.55 |
| 3.75 | 0.61 | 0.63 | 1.70 | 1.29 | 1.14 | 0.59 |
| 3.85 | 0.81 | 0.79 | 1.46 | 1.13 | 0.73 | 0.69 |
| 3.95 | 0.97 | 0.82 | 1.14 | 0.85 | 0.49 | 0.81 |
| 4.05 | 1.49 | 0.98 | 0.97 | 0.99 | 0.31 | 0.98 |
| 4.15 | 1.66 | 0.83 | 0.76 | 1.28 | 0.19 | 1.06 |
| 4.25 | 2.11 | 0.67 | 0.62 | 1.68 | 0.11 | 1.26 |
| 4.35 | 2.46 | 0.57 | 0.48 | 2.33 | 0.07 | 1.45 |
| 4.45 | 2.86 | 0.50 | 0.33 | 2.95 | 0.04 | 1.72 |
| 4.55 | 2.92 | 0.31 | 0.24 | 3.23 | 0.03 | 1.85 |
| 4.65 | 2.95 | 0.19 | 0.20 | 3.73 | 0.06 | 1.98 |
| 4.75 | 3.07 | 0.13 | 0.13 | 3.55 | 0.07 | 2.02 |
| 4.85 | 2.88 | 0.09 | 0.12 | 3.48 | 0.13 | 1.88 |
| 4.95 | 2.74 | 0.06 | 0.13 | 3.06 | 0.22 | 1.69 |
| 5.05 | 2.62 | 0.05 | 0.12 | 2.49 | 0.35 | 1.52 |
| 5.15 | 2.42 | 0.05 | 0.14 | 1.92 | 0.60 | 1.33 |
| 5.25 | 2.21 | 0.13 | 0.19 | 1.59 | 0.96 | 1.27 |
| 5.35 | 1.90 | 0.17 | 0.26 | 1.48 | 1.39 | 1.30 |
| 5.45 | 1.74 | 0.31 | 0.34 | 1.46 | 1.86 | 1.38 |
| 5.55 | 1.47 | 0.48 | 0.44 | 1.66 | 2.27 | 1.46 |
| 5.65 | 1.34 | 0.74 | 0.62 | 2.13 | 2.52 | 1.52 |
| 5.75 | 1.19 | 1.07 | 0.70 | 2.37 | 2.56 | 1.50 |
| 5.85 | 1.01 | 1.41 | 0.83 | 2.54 | 2.42 | 1.46 |
| 5.95 | 0.87 | 1.61 | 0.93 | 2.46 | 2.06 | 1.37 |

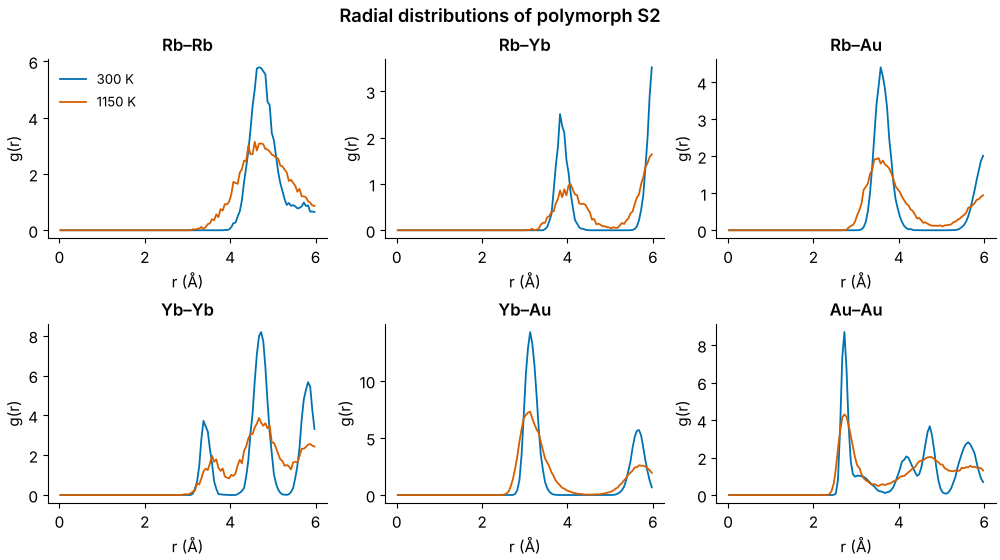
The radial distribution of each pair of elements in polymorph S2, at 300 and 1150 K.

The number of neighbours is the integral of 4πr²ρ g(r) out to the minimum after the first peak, on the finer steps. A peak under 0.8 doesn't count, and a pair is left out unless g(r), smoothed, then falls to under 1 and under 0.6 of the peak within the range gathered.

| T (K) | Pair | Peak (Å) | Height | Minimum (Å) | Of the second round the first | Of the first round the second |
| --- | --- | --- | --- | --- | --- | --- |
| 300 | Rb–Yb | 3.83 | 2.5 | 4.65 | 1.00 | 1.00 |
| 500 | Rb–Yb | 3.88 | 1.8 | 5.05 | 1.00 | 1.00 |
| 725 | Rb–Yb | 3.98 | 1.5 | 5.10 | 1.00 | 1.00 |
| 950 | Rb–Yb | 3.93 | 1.2 | 5.05 | 1.00 | 1.00 |
| 1150 | Rb–Yb | 4.08 | 1.0 | 5.05 | 0.99 | 0.99 |
| 300 | Rb–Au | 3.58 | 4.4 | 4.65 | 6.00 | 2.00 |
| 500 | Rb–Au | 3.62 | 3.2 | 4.85 | 6.00 | 2.00 |
| 725 | Rb–Au | 3.62 | 2.6 | 4.95 | 6.00 | 2.00 |
| 950 | Rb–Au | 3.53 | 2.2 | 4.90 | 5.98 | 1.99 |
| 1150 | Rb–Au | 3.53 | 2.0 | 5.05 | 6.03 | 2.01 |
| 300 | Yb–Yb | 3.38 | 3.7 | 4.05 | 1.00 | 1.00 |
| 500 | Yb–Yb | 3.48 | 2.9 | 4.00 | 1.00 | 1.00 |
| 725 | Yb–Yb | 3.53 | 2.8 | 4.00 | 1.01 | 1.01 |
| 950 | Yb–Yb | 3.53 | 2.0 | 4.00 | 1.01 | 1.01 |
| 1150 | Yb–Yb | 3.58 | 2.0 | 4.00 | 1.01 | 1.01 |
| 300 | Yb–Au | 3.12 | 14.3 | 3.90 | 12.00 | 4.00 |
| 500 | Yb–Au | 3.12 | 10.8 | 4.50 | 12.00 | 4.00 |
| 725 | Yb–Au | 3.12 | 9.5 | 4.45 | 12.00 | 4.00 |
| 950 | Yb–Au | 3.12 | 8.4 | 4.50 | 12.00 | 4.00 |
| 1150 | Yb–Au | 3.12 | 7.3 | 4.55 | 12.00 | 4.00 |
| 300 | Au–Au | 2.73 | 8.7 | 3.70 | 4.32 | 4.32 |
| 500 | Au–Au | 2.73 | 6.7 | 3.70 | 4.31 | 4.31 |
| 725 | Au–Au | 2.73 | 5.6 | 3.55 | 4.07 | 4.07 |
| 950 | Au–Au | 2.73 | 4.9 | 3.45 | 3.90 | 3.90 |
| 1150 | Au–Au | 2.73 | 4.3 | 3.55 | 4.00 | 4.00 |

## Vibrational spectra

Each element's spectrum is the power of the Fourier transform of its velocities, in overlapping windows of 4 ps, with the frequencies corrected for the time step. For comparison the 960 harmonic modes of the same box were found at 0 K by finite displacements, up to 4.3 THz, and none is imaginary beyond 0.3i THz. The difference between the two is from expansion and anharmonic motion.

The spectrum of Rb in 1/THz, smoothed by a Gaussian of σ = 0.15 THz, up to 4.9 THz and without the empty rows:

| THz | Harmonic | 300 K | 500 K | 725 K | 950 K | 1150 K |
| --- | --- | --- | --- | --- | --- | --- |
| 0.12 | 0.006 | 0.015 | 0.018 | 0.018 | 0.043 | 0.020 |
| 0.38 | 0.009 | 0.033 | 0.038 | 0.038 | 0.050 | 0.064 |
| 0.62 | 0.069 | 0.093 | 0.088 | 0.096 | 0.107 | 0.147 |
| 0.88 | 0.129 | 0.145 | 0.148 | 0.176 | 0.206 | 0.258 |
| 1.12 | 0.149 | 0.220 | 0.272 | 0.318 | 0.373 | 0.416 |
| 1.38 | 0.369 | 0.468 | 0.522 | 0.556 | 0.572 | 0.574 |
| 1.62 | 0.810 | 0.726 | 0.715 | 0.725 | 0.673 | 0.657 |
| 1.88 | 0.756 | 0.772 | 0.762 | 0.743 | 0.673 | 0.627 |
| 2.12 | 0.724 | 0.691 | 0.652 | 0.592 | 0.535 | 0.468 |
| 2.38 | 0.651 | 0.455 | 0.382 | 0.329 | 0.306 | 0.285 |
| 2.62 | 0.208 | 0.186 | 0.164 | 0.151 | 0.155 | 0.165 |
| 2.88 | 0.063 | 0.071 | 0.077 | 0.079 | 0.086 | 0.095 |
| 3.12 | 0.021 | 0.036 | 0.045 | 0.048 | 0.053 | 0.060 |
| 3.38 | 0.012 | 0.023 | 0.029 | 0.034 | 0.037 | 0.042 |
| 3.62 | 0.007 | 0.016 | 0.022 | 0.025 | 0.027 | 0.029 |
| 3.88 | 0.005 | 0.012 | 0.016 | 0.018 | 0.019 | 0.021 |
| 4.12 | 0.004 | 0.009 | 0.011 | 0.012 | 0.013 | 0.015 |
| 4.38 | 0.002 | 0.005 | 0.007 | 0.008 | 0.009 | 0.011 |
| 4.62 | 0.000 | 0.003 | 0.004 | 0.005 | 0.007 | 0.008 |
| 4.88 | 0.000 | 0.002 | 0.003 | 0.004 | 0.005 | 0.006 |

The spectrum of Yb in 1/THz, smoothed by a Gaussian of σ = 0.15 THz, up to 4.9 THz and without the empty rows:

| THz | Harmonic | 300 K | 500 K | 725 K | 950 K | 1150 K |
| --- | --- | --- | --- | --- | --- | --- |
| 0.12 | 0.013 | 0.026 | 0.032 | 0.031 | 0.079 | 0.026 |
| 0.38 | 0.013 | 0.038 | 0.046 | 0.048 | 0.064 | 0.063 |
| 0.62 | 0.092 | 0.099 | 0.096 | 0.103 | 0.105 | 0.120 |
| 0.88 | 0.151 | 0.135 | 0.129 | 0.141 | 0.140 | 0.155 |
| 1.12 | 0.124 | 0.111 | 0.124 | 0.138 | 0.143 | 0.167 |
| 1.38 | 0.100 | 0.083 | 0.106 | 0.133 | 0.148 | 0.193 |
| 1.62 | 0.048 | 0.089 | 0.127 | 0.176 | 0.206 | 0.262 |
| 1.88 | 0.059 | 0.182 | 0.247 | 0.300 | 0.320 | 0.347 |
| 2.12 | 0.230 | 0.388 | 0.417 | 0.441 | 0.420 | 0.409 |
| 2.38 | 0.676 | 0.592 | 0.556 | 0.522 | 0.475 | 0.444 |
| 2.62 | 0.845 | 0.682 | 0.628 | 0.539 | 0.491 | 0.437 |
| 2.88 | 0.715 | 0.624 | 0.560 | 0.472 | 0.427 | 0.379 |
| 3.12 | 0.483 | 0.422 | 0.361 | 0.328 | 0.300 | 0.299 |
| 3.38 | 0.211 | 0.209 | 0.194 | 0.207 | 0.202 | 0.219 |
| 3.62 | 0.079 | 0.110 | 0.127 | 0.144 | 0.146 | 0.151 |
| 3.88 | 0.072 | 0.080 | 0.091 | 0.096 | 0.097 | 0.100 |
| 4.12 | 0.048 | 0.052 | 0.056 | 0.057 | 0.059 | 0.065 |
| 4.38 | 0.028 | 0.026 | 0.029 | 0.033 | 0.036 | 0.043 |
| 4.62 | 0.003 | 0.010 | 0.015 | 0.020 | 0.023 | 0.029 |
| 4.88 | 0.000 | 0.005 | 0.009 | 0.013 | 0.015 | 0.020 |

The spectrum of Au in 1/THz, smoothed by a Gaussian of σ = 0.15 THz, up to 4.9 THz and without the empty rows:

| THz | Harmonic | 300 K | 500 K | 725 K | 950 K | 1150 K |
| --- | --- | --- | --- | --- | --- | --- |
| 0.12 | 0.015 | 0.033 | 0.039 | 0.039 | 0.095 | 0.040 |
| 0.38 | 0.017 | 0.060 | 0.071 | 0.075 | 0.099 | 0.114 |
| 0.62 | 0.138 | 0.178 | 0.173 | 0.186 | 0.202 | 0.244 |
| 0.88 | 0.276 | 0.301 | 0.296 | 0.323 | 0.336 | 0.362 |
| 1.12 | 0.381 | 0.410 | 0.422 | 0.432 | 0.414 | 0.408 |
| 1.38 | 0.595 | 0.447 | 0.436 | 0.416 | 0.376 | 0.367 |
| 1.62 | 0.343 | 0.331 | 0.316 | 0.306 | 0.287 | 0.299 |
| 1.88 | 0.187 | 0.215 | 0.225 | 0.234 | 0.236 | 0.251 |
| 2.12 | 0.147 | 0.181 | 0.200 | 0.204 | 0.208 | 0.223 |
| 2.38 | 0.204 | 0.183 | 0.196 | 0.185 | 0.184 | 0.204 |
| 2.62 | 0.204 | 0.172 | 0.174 | 0.165 | 0.171 | 0.196 |
| 2.88 | 0.128 | 0.139 | 0.147 | 0.161 | 0.178 | 0.200 |
| 3.12 | 0.085 | 0.127 | 0.154 | 0.191 | 0.203 | 0.206 |
| 3.38 | 0.086 | 0.180 | 0.212 | 0.243 | 0.229 | 0.201 |
| 3.62 | 0.225 | 0.266 | 0.279 | 0.267 | 0.220 | 0.176 |
| 3.88 | 0.322 | 0.317 | 0.272 | 0.215 | 0.163 | 0.135 |
| 4.12 | 0.406 | 0.247 | 0.168 | 0.122 | 0.098 | 0.092 |
| 4.38 | 0.211 | 0.103 | 0.069 | 0.058 | 0.057 | 0.061 |
| 4.62 | 0.018 | 0.027 | 0.029 | 0.033 | 0.037 | 0.043 |
| 4.88 | 0.000 | 0.011 | 0.018 | 0.024 | 0.027 | 0.032 |

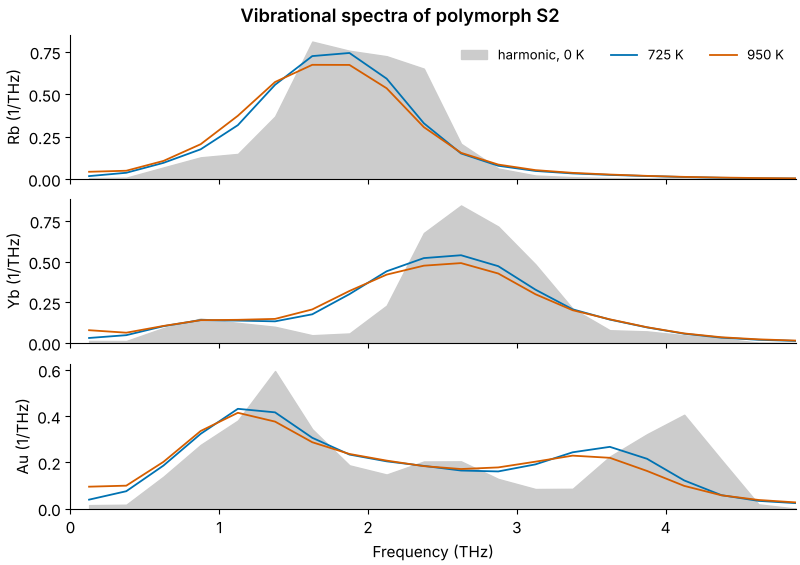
Each element's vibrational spectrum in polymorph S2, from its velocities at 725 and 950 K, over the harmonic spectrum of the same box at 0 K (grey). Each curve has an area of 1.

Each element's mean frequency is the first moment of its spectrum before smoothing, from 0.2 THz to a quarter above the highest harmonic mode. Broad tails count in it, so it can rise while the peaks fall. The table has it in THz, with the error from the scatter between parts of the run, and its change from the harmonic one.

| Element | Harmonic | 300 K | 500 K | 725 K | 950 K | 1150 K |
| --- | --- | --- | --- | --- | --- | --- |
| Rb | 1.89 | 1.85 ± 0.01 (−2.2%) | 1.83 ± 0.01 (−3.2%) | 1.80 ± 0.01 (−4.6%) | 1.78 ± 0.01 (−5.9%) | 1.75 ± 0.01 (−7.4%) |
| Yb | 2.54 | 2.50 ± 0.01 (−1.3%) | 2.47 ± 0.01 (−2.7%) | 2.43 ± 0.02 (−4.3%) | 2.40 ± 0.01 (−5.6%) | 2.37 ± 0.01 (−6.7%) |
| Au | 2.37 | 2.29 ± 0.02 (−3.3%) | 2.25 ± 0.02 (−5.2%) | 2.21 ± 0.02 (−7.0%) | 2.15 ± 0.02 (−9.4%) | 2.10 ± 0.01 (−11.5%) |
